# Powder patterns and thermal motion: Nb2V6SnO21, polymorph S2389

DFT here is VASP in r²SCAN+rVV10.

The nominal charges in Nb2V6SnO21 are Nb +5, V +5, Sn +2 and O -2.

The phonons here are calculated in the learned interatomic potential that was used for the structure search.

A powder pattern is how a laboratory would recognise the phase. The lines' places follow from the cell by Bragg's law, λ = 2d sin θ, and their strengths from the structure factor F = Σ f·exp(−2π² g·U·g)·exp(2πi g·r), summed over the atoms. Here g is the reciprocal vector of length 1/d, r an atom's place, U its tensor of mean square displacements, and f its scattering strength. For X-rays f starts at the atomic number and falls with sin θ/λ, and for neutrons it's a fixed length, which doesn't grow with the atomic number. Both come from standard tables for neutral, natural atoms. The wavelength is set to λ = 1.5406 Å (copper Kα₁) throughout.

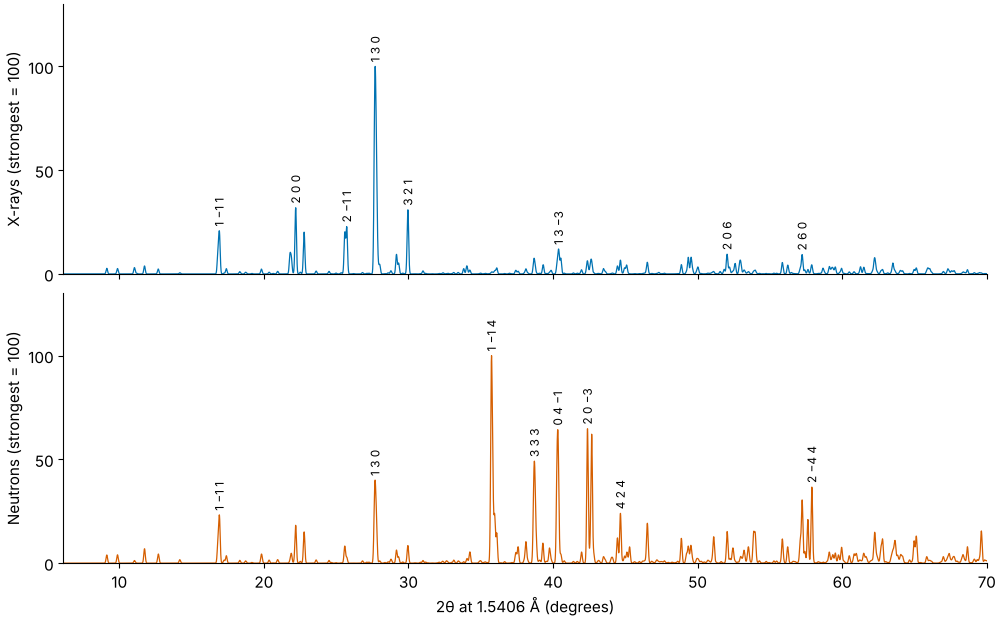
The calculated powder pattern of S2389, for X-rays (top) and neutrons (bottom). Lines are given a full width of 0.12°, and some strong peaks are labelled, in the conventional cell of S2389, by the reflection that adds the most at their top.

## Polymorph S2389

DFT's static cell, in P1, has a = 9.354, b = 9.659 and c = 10.504 Å, with α = 87.0°, β = 67.6° and γ = 68.3°. The thermal strain comes from the learned potential's phonons in twelve strained cells. To first order it is the elastic compliance times Σ E·γ/V, where E is a mode's energy with its zero-point part, γ its Grüneisen tensor and V the volume. At 300 K that gives 0.02%, 0.02% and 0.41% along a, b and c. The cell then has a = 9.356, b = 9.661 and c = 10.547 Å, with α = 87.3°, β = 67.3° and γ = 68.7°, which is 0.4% larger in volume. The fractional coordinates are left as DFT's.

### Thermal motion

An atom of mass m has U = Σ E·e·e*/(m·ω²), averaged over the mesh's wave vectors and summed over the branches, where E is a mode's energy with its zero-point part and e the atom's part of its eigenvector. These come from the learned potential's harmonic phonons, on a mesh of 8×6×6. A finite mesh misses a little of the longest waves' motion. At 300 K the distinct sites have the following, in Å², with B = 8π²U for the mean.

| Element and Wyckoff letter | x | y | z | Least U | Middle | Greatest | Mean U | B |
| --- | --- | --- | --- | --- | --- | --- | --- | --- |
| O a | 0.4969 | 0.8747 | 0.1427 | 0.0066 | 0.0138 | 0.0194 | 0.0133 | 1.05 |
| O a | 0.0047 | 0.9554 | 0.2014 | 0.0064 | 0.0124 | 0.0172 | 0.0120 | 0.95 |
| O a | 0.5038 | 0.4611 | 0.1890 | 0.0065 | 0.0138 | 0.0186 | 0.0130 | 1.02 |
| O a | 0.0018 | 0.3767 | 0.1294 | 0.0063 | 0.0124 | 0.0180 | 0.0122 | 0.97 |
| O a | 0.1996 | 0.1193 | 0.2216 | 0.0053 | 0.0157 | 0.0256 | 0.0156 | 1.23 |
| O a | 0.6922 | 0.5993 | 0.9931 | 0.0054 | 0.0158 | 0.0167 | 0.0126 | 1.00 |
| O a | 0.8057 | 0.2159 | 0.1028 | 0.0053 | 0.0150 | 0.0269 | 0.0158 | 1.24 |
| O a | 0.3098 | 0.7411 | 0.3453 | 0.0053 | 0.0166 | 0.0183 | 0.0134 | 1.06 |
| O a | 0.3485 | 0.7069 | 0.0649 | 0.0073 | 0.0118 | 0.0177 | 0.0123 | 0.97 |
| O a | 0.8644 | 0.8995 | 0.0349 | 0.0078 | 0.0134 | 0.0172 | 0.0128 | 1.01 |
| O a | 0.6479 | 0.6288 | 0.2699 | 0.0076 | 0.0121 | 0.0185 | 0.0128 | 1.01 |
| O a | 0.1512 | 0.4295 | 0.2951 | 0.0067 | 0.0121 | 0.0180 | 0.0123 | 0.97 |
| O a | 0.4989 | 0.8330 | 0.8305 | 0.0066 | 0.0164 | 0.0196 | 0.0142 | 1.12 |
| O a | 0.0061 | 0.9902 | 0.4981 | 0.0066 | 0.0189 | 0.0202 | 0.0152 | 1.20 |
| O a | 0.5092 | 0.2058 | 0.4738 | 0.0064 | 0.0124 | 0.0169 | 0.0119 | 0.94 |
| O a | 0.0066 | 0.2954 | 0.5458 | 0.0062 | 0.0128 | 0.0167 | 0.0119 | 0.94 |
| O a | 0.5084 | 0.7945 | 0.5236 | 0.0064 | 0.0133 | 0.0188 | 0.0129 | 1.02 |
| O a | 0.0015 | 0.7091 | 0.4589 | 0.0064 | 0.0121 | 0.0176 | 0.0120 | 0.95 |
| O a | 0.2123 | 0.4512 | 0.5417 | 0.0053 | 0.0160 | 0.0208 | 0.0140 | 1.11 |
| O a | 0.7032 | 0.9194 | 0.3204 | 0.0052 | 0.0164 | 0.0180 | 0.0132 | 1.04 |
| O a | 0.7973 | 0.5439 | 0.4569 | 0.0053 | 0.0186 | 0.0207 | 0.0149 | 1.17 |
| O a | 0.3137 | 0.0760 | 0.6638 | 0.0055 | 0.0152 | 0.0171 | 0.0126 | 0.99 |
| O a | 0.3614 | 0.0376 | 0.3956 | 0.0073 | 0.0125 | 0.0194 | 0.0131 | 1.03 |
| O a | 0.8432 | 0.2412 | 0.3633 | 0.0070 | 0.0124 | 0.0178 | 0.0124 | 0.98 |
| O a | 0.6556 | 0.9645 | 0.6029 | 0.0072 | 0.0120 | 0.0169 | 0.0120 | 0.95 |
| O a | 0.1378 | 0.7621 | 0.6324 | 0.0077 | 0.0133 | 0.0176 | 0.0129 | 1.02 |
| O a | 0.5034 | 0.1661 | 0.1629 | 0.0064 | 0.0184 | 0.0214 | 0.0154 | 1.22 |
| O a | 0.9902 | 0.3506 | 0.8372 | 0.0067 | 0.0168 | 0.0187 | 0.0141 | 1.11 |
| O a | 0.4877 | 0.5444 | 0.8114 | 0.0065 | 0.0140 | 0.0172 | 0.0125 | 0.99 |
| O a | 0.9953 | 0.6344 | 0.8702 | 0.0068 | 0.0125 | 0.0159 | 0.0117 | 0.93 |
| O a | 0.4983 | 0.1255 | 0.8604 | 0.0067 | 0.0130 | 0.0172 | 0.0123 | 0.97 |
| O a | 0.9918 | 0.0369 | 0.7920 | 0.0067 | 0.0128 | 0.0151 | 0.0115 | 0.91 |
| O a | 0.1983 | 0.7878 | 0.8676 | 0.0074 | 0.0161 | 0.0174 | 0.0136 | 1.07 |
| O a | 0.6800 | 0.2596 | 0.6662 | 0.0054 | 0.0150 | 0.0175 | 0.0126 | 1.00 |
| O a | 0.7932 | 0.8859 | 0.8030 | 0.0074 | 0.0145 | 0.0169 | 0.0129 | 1.02 |
| O a | 0.3002 | 0.4149 | 0.0107 | 0.0053 | 0.0157 | 0.0180 | 0.0130 | 1.03 |
| O a | 0.3478 | 0.3684 | 0.7339 | 0.0074 | 0.0121 | 0.0162 | 0.0119 | 0.94 |
| O a | 0.8527 | 0.5821 | 0.7030 | 0.0066 | 0.0120 | 0.0173 | 0.0120 | 0.94 |
| O a | 0.6387 | 0.3015 | 0.9336 | 0.0072 | 0.0135 | 0.0172 | 0.0126 | 1.00 |
| O a | 0.1553 | 0.0914 | 0.9665 | 0.0069 | 0.0124 | 0.0173 | 0.0122 | 0.97 |
| O a | 0.4994 | 0.5039 | 0.5066 | 0.0061 | 0.0161 | 0.0204 | 0.0142 | 1.12 |
| O a | 0.0044 | 0.6651 | 0.1641 | 0.0061 | 0.0178 | 0.0197 | 0.0145 | 1.15 |
| V a | 0.3896 | 0.0503 | 0.2281 | 0.0047 | 0.0056 | 0.0094 | 0.0066 | 0.52 |
| V a | 0.8825 | 0.5441 | 0.8516 | 0.0045 | 0.0056 | 0.0086 | 0.0062 | 0.49 |
| V a | 0.6143 | 0.2846 | 0.0982 | 0.0049 | 0.0055 | 0.0096 | 0.0067 | 0.53 |
| V a | 0.1160 | 0.7981 | 0.4845 | 0.0046 | 0.0057 | 0.0091 | 0.0064 | 0.51 |
| V a | 0.3918 | 0.3824 | 0.5649 | 0.0046 | 0.0056 | 0.0085 | 0.0062 | 0.49 |
| V a | 0.8962 | 0.8587 | 0.1784 | 0.0044 | 0.0055 | 0.0087 | 0.0062 | 0.49 |
| V a | 0.6136 | 0.6185 | 0.4391 | 0.0045 | 0.0058 | 0.0083 | 0.0062 | 0.49 |
| V a | 0.4888 | 0.3362 | 0.8381 | 0.0047 | 0.0061 | 0.0072 | 0.0060 | 0.47 |
| V a | 0.9974 | 0.8351 | 0.8331 | 0.0050 | 0.0061 | 0.0067 | 0.0059 | 0.47 |
| V a | 0.3819 | 0.7175 | 0.8877 | 0.0048 | 0.0060 | 0.0084 | 0.0064 | 0.51 |
| V a | 0.6113 | 0.9530 | 0.7818 | 0.0048 | 0.0062 | 0.0084 | 0.0065 | 0.51 |
| V a | 0.1163 | 0.4694 | 0.1478 | 0.0044 | 0.0054 | 0.0083 | 0.0060 | 0.48 |
| Nb a | 0.4917 | 0.6677 | 0.1641 | 0.0045 | 0.0071 | 0.0075 | 0.0064 | 0.50 |
| Nb a | 0.5204 | 0.9992 | 0.4970 | 0.0044 | 0.0072 | 0.0076 | 0.0064 | 0.51 |
| Nb a | 0.1091 | 0.1405 | 0.8126 | 0.0045 | 0.0059 | 0.0087 | 0.0064 | 0.50 |
| Nb a | 0.8808 | 0.1982 | 0.5224 | 0.0045 | 0.0059 | 0.0087 | 0.0064 | 0.50 |
| Sn a | 0.0008 | 0.1669 | 0.1652 | 0.0044 | 0.0061 | 0.0064 | 0.0056 | 0.44 |
| Sn a | 0.0040 | 0.5015 | 0.5000 | 0.0043 | 0.0060 | 0.0065 | 0.0056 | 0.44 |

| T (K) | Mean U of O | Mean U of V | Mean U of Nb | Mean U of Sn |
| --- | --- | --- | --- | --- |
| 0 | 0.0042 | 0.0016 | 0.0013 | 0.0011 |
| 100 | 0.0059 | 0.0026 | 0.0024 | 0.0021 |
| 200 | 0.0093 | 0.0044 | 0.0044 | 0.0038 |
| 300 | 0.0131 | 0.0063 | 0.0064 | 0.0056 |
| 400 | 0.0170 | 0.0082 | 0.0084 | 0.0074 |
| 600 | 0.0250 | 0.0122 | 0.0126 | 0.0111 |
| 900 | 0.0371 | 0.0182 | 0.0188 | 0.0165 |

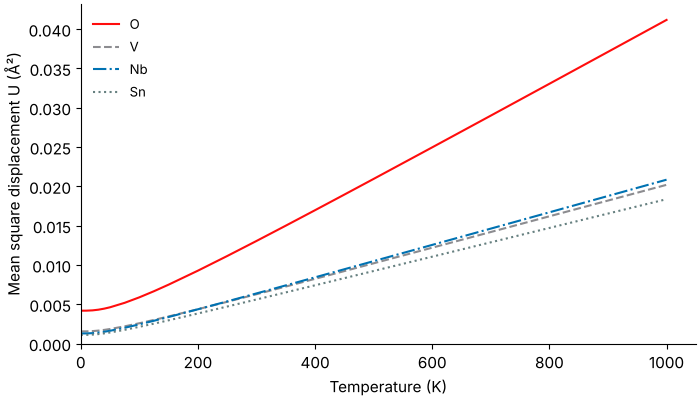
The harmonic mean square displacement along one direction in S2389, averaged over directions and over each element's atoms. What remains at 0 K is zero-point motion.

### The strongest X-ray line, worked through

For 1 3 0, d = 3.2169 Å, so 2θ = 27.71° and sin θ/λ = 0.1554 per Å. Each element's sum is over its atoms in the calculated cell of 60, and holds their phases and thermal factors.

| Element | f (electrons) | Sum, real part | Imaginary part |
| --- | --- | --- | --- |
| O | 6.38 | −7.334 | −0.143 |
| V | 18.47 | −11.704 | −0.268 |
| Nb | 34.59 | −3.915 | −0.115 |
| Sn | 42.97 | −1.977 | −0.061 |

Adding f times each sum gives |F| = 483.5 electrons. The line's strength is |F|² times the number of equivalent reflections, 2, times the Lorentz and polarisation factor (1 + cos²2θ)/(sin²θ·cos θ) = 32.0. Neutrons have the same form without the factor 1 + cos²2θ.

### Lines

From 2θ = 3.1° to 70°, 276 distinct reflections reach 1% of the strongest for X-rays or for neutrons. These are the 150 strongest. Reflections that overlap are listed apart.

| h k l | d (Å) | 2θ (°) | Equivalents | X-ray F (electrons) | X-ray strength (strongest = 100) | Neutron F (fm) | Neutron strength (strongest = 100) |
| --- | --- | --- | --- | --- | --- | --- | --- |
| 0 0 1 | 9.6711 | 9.14 | 2 | 32.2 | 4.3 | 11.0 | 6.3 |
| 0 1 0 | 8.9478 | 9.88 | 2 | 34.2 | 4.2 | 12.0 | 6.4 |
| 1 0 0 | 8.0018 | 11.05 | 2 | 41.4 | 4.9 | 7.5 | 2.0 |
| 1 1 0 | 7.5288 | 11.74 | 2 | 49.5 | 6.1 | 18.7 | 11.1 |
| 1 1 1 | 6.9679 | 12.69 | 2 | 42.0 | 3.8 | 13.3 | 4.8 |
| 0 1 1 | 6.2383 | 14.19 | 2 | 22.9 | 0.9 | 11.0 | 2.6 |
| 1 1 −1 | 5.2653 | 16.82 | 2 | 118.8 | 17.1 | 31.7 | 15.6 |
| 1 −1 1 | 5.2342 | 16.93 | 2 | 156.7 | 29.3 | 45.5 | 31.8 |
| 1 0 −1 | 5.2299 | 16.94 | 2 | 29.8 | 1.1 | 14.0 | 3.0 |
| 1 −1 0 | 5.0916 | 17.40 | 2 | 59.9 | 4.1 | 19.8 | 5.7 |
| 0 2 0 | 4.4739 | 19.83 | 2 | 64.6 | 3.6 | 21.8 | 5.3 |
| 0 1 2 | 4.0728 | 21.80 | 2 | 140.0 | 13.9 | 12.3 | 1.4 |
| 2 1 2 | 4.0549 | 21.90 | 2 | 126.0 | 11.1 | 26.9 | 6.7 |
| 2 0 0 | 4.0009 | 22.20 | 2 | 272.1 | 50.5 | 56.2 | 28.6 |
| 0 2 1 | 3.9020 | 22.77 | 2 | 139.9 | 12.7 | 28.0 | 6.8 |
| 2 2 1 | 3.8988 | 22.79 | 2 | 175.9 | 20.0 | 45.1 | 17.5 |
| 2 2 0 | 3.7644 | 23.62 | 2 | 60.7 | 2.2 | 17.5 | 2.5 |
| 2 1 −1 | 3.4771 | 25.60 | 2 | 246.3 | 30.7 | 42.2 | 12.3 |
| 2 −1 1 | 3.4592 | 25.73 | 2 | 266.0 | 35.4 | 25.4 | 4.4 |
| 0 0 3 | 3.2237 | 27.65 | 2 | 409.7 | 72.1 | 73.6 | 32.2 |
| 1 3 0 | 3.2169 | 27.71 | 2 | 483.5 | 100.0 | 78.0 | 36.0 |
| 2 0 3 | 3.2077 | 27.79 | 2 | 400.3 | 68.1 | 66.6 | 26.1 |
| 1 2 −2 | 3.1967 | 27.89 | 2 | 135.3 | 7.7 | 4.0 | 0.1 |
| 1 −2 2 | 3.1827 | 28.01 | 2 | 129.6 | 7.0 | 17.2 | 1.7 |
| 3 1 1 | 3.0993 | 28.78 | 2 | 77.1 | 2.3 | 22.3 | 2.8 |
| −1 1 2 | 3.0589 | 29.17 | 2 | 197.3 | 14.9 | 43.2 | 10.0 |
| 3 1 2 | 3.0437 | 29.32 | 2 | 147.0 | 8.2 | 29.7 | 4.7 |
| −1 2 1 | 2.9817 | 29.94 | 2 | 241.6 | 21.2 | 34.6 | 6.1 |
| 3 2 1 | 2.9789 | 29.97 | 2 | 281.8 | 28.7 | 38.8 | 7.7 |
| 1 0 −3 | 2.6482 | 33.82 | 2 | 120.9 | 4.1 | 16.3 | 1.1 |
| 2 2 −2 | 2.6326 | 34.03 | 2 | 124.3 | 4.2 | 18.1 | 1.3 |
| 2 −2 2 | 2.6171 | 34.24 | 2 | 87.6 | 2.1 | 34.4 | 4.7 |
| 1 −1 4 | 2.5112 | 35.73 | 2 | 14.4 | 0.1 | 159.2 | 93.3 |
| 3 3 0 | 2.5096 | 35.75 | 2 | 69.8 | 1.2 | 123.3 | 55.9 |
| 1 −3 0 | 2.5045 | 35.83 | 2 | 54.9 | 0.7 | 123.5 | 55.8 |
| 3 1 −1 | 2.4955 | 35.96 | 2 | 92.8 | 2.1 | 97.9 | 34.9 |
| 3 −1 1 | 2.4855 | 36.11 | 2 | 134.0 | 4.3 | 78.2 | 22.1 |
| 0 1 −4 | 2.4008 | 37.43 | 2 | 92.9 | 1.9 | 36.4 | 4.5 |
| 2 −1 4 | 2.3912 | 37.59 | 2 | 95.9 | 2.0 | 60.7 | 12.4 |
| 2 2 4 | 2.3587 | 38.12 | 2 | 115.1 | 2.8 | 60.9 | 12.1 |
| 3 1 4 | 2.3586 | 38.12 | 2 | 67.1 | 1.0 | 35.3 | 4.1 |
| −2 1 2 | 2.3269 | 38.66 | 2 | 110.3 | 2.5 | 35.6 | 4.0 |
| 1 3 3 | 2.3267 | 38.67 | 2 | 175.4 | 6.4 | 114.3 | 41.6 |
| 3 3 3 | 2.3226 | 38.74 | 2 | 168.3 | 5.9 | 127.6 | 51.7 |
| 0 3 −3 | 2.3186 | 38.81 | 2 | 58.0 | 0.7 | 29.0 | 2.7 |
| 4 1 2 | 2.3168 | 38.84 | 2 | 33.6 | 0.2 | 65.3 | 13.5 |
| −2 2 1 | 2.2910 | 39.29 | 2 | 107.1 | 2.3 | 66.2 | 13.6 |
| 4 2 1 | 2.2891 | 39.33 | 2 | 159.7 | 5.1 | 26.6 | 2.2 |
| 1 2 4 | 2.2656 | 39.75 | 2 | 73.3 | 1.1 | 61.4 | 11.4 |
| 3 2 4 | 2.2594 | 39.87 | 2 | 118.1 | 2.7 | 28.6 | 2.5 |
| 2 4 −1 | 2.2376 | 40.27 | 2 | 169.5 | 5.5 | 142.4 | 60.1 |
| 0 4 −1 | 2.2334 | 40.35 | 2 | 208.3 | 8.2 | 156.4 | 72.2 |
| 1 3 −3 | 2.2306 | 40.40 | 2 | 255.0 | 12.2 | 54.7 | 8.8 |
| 1 −3 3 | 2.2235 | 40.54 | 2 | 250.4 | 11.7 | 48.0 | 6.7 |
| 3 4 2 | 2.1507 | 41.97 | 2 | 100.9 | 1.8 | 51.2 | 7.2 |
| 1 1 −4 | 2.1337 | 42.33 | 2 | 127.7 | 2.8 | 5.1 | 0.1 |
| 2 0 −3 | 2.1310 | 42.38 | 2 | 209.0 | 7.4 | 192.3 | 100.0 |
| 3 1 −2 | 2.1277 | 42.45 | 2 | 82.2 | 1.1 | 35.9 | 3.5 |
| 3 2 −2 | 2.1227 | 42.56 | 2 | 117.3 | 2.3 | 50.6 | 6.9 |
| 3 −1 4 | 2.1202 | 42.61 | 2 | 186.2 | 5.8 | 36.2 | 3.5 |
| 4 0 3 | 2.1172 | 42.67 | 2 | 202.4 | 6.8 | 187.5 | 94.0 |
| 2 −2 4 | 2.1165 | 42.69 | 2 | 53.4 | 0.5 | 31.3 | 2.6 |
| 3 −2 2 | 2.1104 | 42.81 | 2 | 67.3 | 0.7 | 46.7 | 5.8 |
| 0 3 3 | 2.0794 | 43.48 | 2 | 157.6 | 4.0 | 39.5 | 4.0 |
| 0 2 4 | 2.0364 | 44.45 | 2 | 198.9 | 6.0 | 87.8 | 19.2 |
| 4 2 4 | 2.0274 | 44.66 | 2 | 261.1 | 10.3 | 122.1 | 36.8 |
| 3 4 −1 | 2.0154 | 44.94 | 2 | 167.4 | 4.2 | 29.3 | 2.1 |
| 1 1 5 | 2.0152 | 44.95 | 2 | 42.1 | 0.3 | 36.2 | 3.2 |
| 1 −4 1 | 2.0092 | 45.09 | 2 | 192.9 | 5.5 | 17.6 | 0.8 |
| 3 1 5 | 2.0091 | 45.09 | 2 | 16.1 | 0.0 | 35.4 | 3.0 |
| −2 2 2 | 2.0076 | 45.13 | 2 | 70.1 | 0.7 | 33.2 | 2.7 |
| 4 0 0 | 2.0005 | 45.30 | 2 | 12.1 | 0.0 | 71.5 | 12.3 |
| 0 4 2 | 1.9510 | 46.51 | 2 | 213.5 | 6.3 | 94.2 | 20.4 |
| 4 4 2 | 1.9494 | 46.55 | 2 | 145.5 | 2.9 | 69.7 | 11.2 |
| 3 5 1 | 1.8623 | 48.87 | 2 | 182.3 | 4.1 | 72.1 | 11.0 |
| 1 5 1 | 1.8616 | 48.89 | 2 | 157.0 | 3.0 | 60.8 | 7.8 |
| 0 1 5 | 1.8495 | 49.23 | 2 | 114.7 | 1.6 | 49.5 | 5.1 |
| −3 1 2 | 1.8451 | 49.35 | 2 | 323.0 | 12.5 | 67.4 | 9.5 |
| 2 −2 5 | 1.8445 | 49.37 | 2 | 26.1 | 0.1 | 36.6 | 2.8 |
| 4 1 5 | 1.8400 | 49.50 | 2 | 79.7 | 0.8 | 48.3 | 4.8 |
| 5 1 2 | 1.8384 | 49.54 | 2 | 310.2 | 11.5 | 63.3 | 8.3 |
| 2 1 −4 | 1.8348 | 49.65 | 2 | 159.3 | 3.0 | 25.8 | 1.4 |
| 4 −1 4 | 1.8220 | 50.02 | 2 | 179.9 | 3.8 | 1.9 | 0.0 |
| 1 5 −2 | 1.7855 | 51.11 | 2 | 113.5 | 1.4 | 96.2 | 18.2 |
| 5 2 4 | 1.7625 | 51.83 | 2 | 180.6 | 3.5 | 2.1 | 0.0 |
| 4 4 −1 | 1.7571 | 52.00 | 2 | 164.4 | 2.9 | 9.0 | 0.2 |
| 2 0 6 | 1.7558 | 52.04 | 2 | 340.0 | 12.3 | 107.7 | 22.1 |
| 2 −4 1 | 1.7510 | 52.20 | 2 | 204.9 | 4.4 | 5.5 | 0.1 |
| 3 −3 3 | 1.7447 | 52.40 | 2 | 61.1 | 0.4 | 42.4 | 3.4 |
| 3 0 −3 | 1.7433 | 52.45 | 2 | 27.9 | 0.1 | 64.5 | 7.8 |
| 4 2 −2 | 1.7386 | 52.60 | 2 | 252.4 | 6.6 | 17.7 | 0.6 |
| 4 −2 2 | 1.7296 | 52.89 | 2 | 238.3 | 5.8 | 5.0 | 0.0 |
| 4 5 1 | 1.7275 | 52.96 | 2 | 225.7 | 5.2 | 41.1 | 3.1 |
| 0 5 1 | 1.7264 | 53.00 | 2 | 186.7 | 3.6 | 27.3 | 1.4 |
| 1 2 −5 | 1.7199 | 53.21 | 2 | 148.4 | 2.2 | 66.6 | 8.2 |
| 5 4 2 | 1.7116 | 53.49 | 2 | 19.8 | 0.0 | 53.5 | 5.2 |
| 3 −2 5 | 1.7107 | 53.52 | 2 | 107.1 | 1.1 | 53.8 | 5.3 |
| 1 4 −4 | 1.7014 | 53.84 | 2 | 68.4 | 0.5 | 42.6 | 3.3 |
| 5 3 0 | 1.7004 | 53.87 | 2 | 117.4 | 1.4 | 101.6 | 18.6 |
| 1 −4 4 | 1.6972 | 53.98 | 2 | 98.8 | 1.0 | 44.3 | 3.5 |
| 3 −3 0 | 1.6972 | 53.98 | 2 | 113.1 | 1.3 | 95.1 | 16.3 |
| −1 1 5 | 1.6447 | 55.86 | 2 | 301.2 | 8.2 | 100.9 | 17.3 |
| 5 1 5 | 1.6348 | 56.22 | 2 | 255.7 | 5.8 | 84.0 | 11.9 |
| 0 0 6 | 1.6119 | 57.10 | 2 | 217.7 | 4.1 | 97.9 | 15.7 |
| 2 6 0 | 1.6085 | 57.23 | 2 | 405.5 | 14.1 | 167.0 | 45.6 |
| 4 0 6 | 1.6038 | 57.41 | 2 | 187.8 | 3.0 | 73.7 | 8.8 |
| 2 4 −4 | 1.5983 | 57.62 | 2 | 199.3 | 3.4 | 142.7 | 33.0 |
| 2 −4 4 | 1.5914 | 57.90 | 2 | 260.0 | 5.6 | 186.8 | 56.1 |
| 3 3 6 | 1.5725 | 58.66 | 2 | 221.4 | 4.0 | 3.7 | 0.0 |
| 5 1 −1 | 1.5617 | 59.11 | 2 | 235.6 | 4.4 | 61.8 | 5.9 |
| 5 −1 1 | 1.5576 | 59.28 | 2 | 201.2 | 3.2 | 35.3 | 1.9 |
| 5 5 1 | 1.5559 | 59.35 | 2 | 175.6 | 2.4 | 52.2 | 4.2 |
| 2 2 −5 | 1.5519 | 59.52 | 2 | 258.4 | 5.2 | 70.7 | 7.7 |
| −2 3 3 | 1.5467 | 59.74 | 2 | 20.6 | 0.0 | 61.2 | 5.7 |
| 4 −2 5 | 1.5417 | 59.95 | 2 | 229.6 | 4.1 | 59.5 | 5.4 |
| 4 3 6 | 1.5415 | 59.96 | 2 | 15.3 | 0.0 | 57.4 | 5.0 |
| −2 2 4 | 1.5295 | 60.48 | 2 | 138.5 | 1.5 | 57.5 | 5.0 |
| 6 2 4 | 1.5219 | 60.82 | 2 | 141.3 | 1.5 | 61.5 | 5.6 |
| 4 3 −3 | 1.5191 | 60.94 | 2 | 15.8 | 0.0 | 44.8 | 3.0 |
| −4 1 2 | 1.5179 | 60.99 | 2 | 16.7 | 0.0 | 58.5 | 5.1 |
| 1 −3 6 | 1.5117 | 61.27 | 2 | 270.0 | 5.4 | 21.9 | 0.7 |
| −4 2 1 | 1.5070 | 61.48 | 2 | 206.4 | 3.1 | 59.6 | 5.2 |
| 5 4 5 | 1.5037 | 61.63 | 2 | 41.7 | 0.1 | 49.0 | 3.5 |
| −2 4 2 | 1.4908 | 62.22 | 2 | 324.2 | 7.5 | 105.2 | 16.0 |
| 6 4 2 | 1.4894 | 62.29 | 2 | 301.5 | 6.4 | 91.7 | 12.1 |
| 4 5 −2 | 1.4867 | 62.42 | 2 | 119.2 | 1.0 | 47.4 | 3.2 |
| 1 5 4 | 1.4811 | 62.68 | 2 | 157.6 | 1.7 | 82.1 | 9.6 |
| 5 5 4 | 1.4786 | 62.79 | 2 | 213.3 | 3.2 | 109.5 | 17.1 |
| 1 3 6 | 1.4660 | 63.39 | 2 | 106.8 | 0.8 | 54.1 | 4.1 |
| 2 6 3 | 1.4641 | 63.49 | 2 | 246.4 | 4.1 | 58.3 | 4.8 |
| 4 6 3 | 1.4636 | 63.51 | 2 | 242.9 | 4.0 | 45.9 | 3.0 |
| 5 0 6 | 1.4621 | 63.59 | 2 | 129.3 | 1.1 | 67.4 | 6.3 |
| 5 3 6 | 1.4610 | 63.64 | 2 | 87.5 | 0.5 | 65.0 | 5.9 |
| 4 0 −3 | 1.4600 | 63.69 | 2 | 27.2 | 0.1 | 77.9 | 8.5 |
| 5 2 −2 | 1.4571 | 63.83 | 2 | 12.5 | 0.0 | 56.8 | 4.5 |
| 6 0 3 | 1.4526 | 64.05 | 2 | 16.3 | 0.0 | 57.8 | 4.6 |
| 5 −2 2 | 1.4505 | 64.15 | 2 | 52.5 | 0.2 | 42.8 | 2.5 |
| 6 0 2 | 1.4404 | 64.66 | 2 | 76.6 | 0.4 | 41.8 | 2.4 |
| 2 2 7 | 1.4342 | 64.97 | 2 | 224.1 | 3.2 | 106.1 | 15.2 |
| 4 2 7 | 1.4312 | 65.12 | 2 | 264.4 | 4.5 | 122.9 | 20.4 |
| 1 3 −6 | 1.4174 | 65.84 | 2 | 176.8 | 2.0 | 53.6 | 3.8 |
| 2 6 −3 | 1.4156 | 65.93 | 2 | 248.2 | 3.9 | 6.0 | 0.0 |
| 0 6 −3 | 1.4133 | 66.05 | 2 | 240.4 | 3.6 | 17.3 | 0.4 |
| 1 6 3 | 1.3959 | 66.98 | 2 | 150.4 | 1.4 | 54.9 | 3.9 |
| 0 4 5 | 1.3902 | 67.30 | 2 | 242.5 | 3.5 | 44.1 | 2.5 |
| 0 1 −7 | 1.3884 | 67.40 | 2 | 172.6 | 1.8 | 70.9 | 6.5 |
| 4 −1 7 | 1.3821 | 67.74 | 2 | 187.3 | 2.1 | 51.3 | 3.4 |
| 1 2 7 | 1.3710 | 68.37 | 2 | 156.8 | 1.4 | 62.7 | 5.0 |
| 5 2 7 | 1.3658 | 68.66 | 2 | 198.6 | 2.3 | 89.9 | 10.1 |
| 3 7 2 | 1.3493 | 69.62 | 2 | 106.1 | 0.6 | 138.9 | 23.8 |

## Limits

Texture, absorption, anomalous scattering and diffuse scattering are left out. The neutron pattern is the nuclei's alone, with no magnetic lines. No separate long-range electric term is added to the phonons, so the splitting of longitudinal from transverse optical modes is missing at Γ and rough near it.


The expansion behind the warm cell proved to hang on the size of the strains used to find it, so that cell and its lines' angles
  are rough.